# Phonon polaritons: Ag4B2OF8, polymorph S38

The nominal charges in Ag4B2OF8 are Ag +1, B +3, O -2 and F -1.

The modes are from r²SCAN+rVV10, and the response to a field from r²SCAN, in our DFT code.

Light and a polar vibration of the same frequency mix into a phonon polariton. Its wave vector is k = 2πν√ε(ν), where ε(ν) is ε∞ plus each mode's S/(ν₀² − ν²). The strengths S follow from the Born charges and the modes, and are printed in the log of the infrared spectrum.

With ε∞ of 2.891, 2.931 and 2.754 along x, y and z, and without damping, these give the following. A dash marks a negative permittivity, at which no wave travels. Only the diagonal is used, which is approximate in a crystal of this low symmetry.

| cm⁻¹ | ε xx | ε yy | ε zz | k/2π along x, y, z's fields (cm⁻¹) |
| --- | --- | --- | --- | --- |
| 20.4 | -13.41 | -13.56 | 6.33 | – – 51 |
| 40.4 | 9.04 | 11.43 | 10.07 | 121 137 128 |
| 60.4 | 4.03 | 2.61 | 2.49 | 121 98 95 |
| 80.4 | 7.98 | -4.41 | 5.33 | 227 – 186 |
| 100.4 | 13.61 | 3.15 | 5.50 | 370 178 235 |
| 120.4 | -6.92 | 7.91 | 0.71 | – 339 101 |
| 140.4 | 3.99 | -16.91 | 3.16 | 280 – 250 |
| 160.4 | 4.63 | 1.50 | 1.02 | 345 197 162 |
| 180.4 | -2.10 | -3.37 | 10.43 | – – 583 |
| 200.4 | 1.97 | 1.12 | 3.49 | 281 212 374 |
| 220.4 | 2.77 | 1.91 | 5.02 | 367 304 494 |
| 240.4 | 5.73 | 2.85 | 23.18 | 575 406 1157 |
| 260.4 | 5.45 | 3.35 | 4.34 | 608 477 543 |
| 280.4 | 2.21 | 3.14 | 0.22 | 417 497 130 |
| 300.4 | 4.24 | 4.49 | 2.33 | 618 636 458 |
| 320.4 | 433.06 | 301.36 | 149.26 | 6668 5562 3914 |
| 340.4 | 1.16 | 1.37 | 3.60 | 367 399 646 |
| 360.4 | 0.58 | 1.38 | -1.86 | 276 423 – |
| 380.4 | 2.21 | 2.41 | 1.51 | 565 591 467 |
| 400.4 | 2.32 | 2.72 | 2.06 | 610 660 575 |
| 420.4 | 2.63 | 2.92 | 2.38 | 682 718 648 |
| 440.4 | 2.87 | 3.11 | 2.93 | 746 776 754 |
| 460.4 | 3.02 | 3.36 | 2.49 | 801 844 726 |
| 480.4 | 2.89 | 3.01 | 2.65 | 817 834 783 |
| 500.4 | 3.09 | 3.27 | 2.67 | 879 904 818 |
| 520.4 | 3.24 | 3.48 | 2.80 | 937 971 871 |
| 540.4 | 3.57 | 3.91 | 2.88 | 1021 1069 917 |
| 560.4 | 3.76 | 6.32 | 2.96 | 1087 1409 965 |
| 580.4 | 2.94 | 2.50 | 2.97 | 995 918 1000 |
| 600.4 | 3.16 | 3.02 | 3.05 | 1068 1043 1049 |
| 620.4 | 3.25 | 3.14 | 2.90 | 1119 1099 1056 |
| 640.4 | 3.36 | 3.31 | 3.08 | 1173 1165 1124 |
| 660.4 | 3.44 | 3.42 | 3.14 | 1225 1222 1170 |
| 680.4 | 3.53 | 3.53 | 3.19 | 1278 1279 1216 |
| 700.4 | 3.62 | 3.66 | 3.25 | 1333 1339 1262 |
| 720.4 | 3.73 | 3.80 | 3.32 | 1392 1405 1313 |
| 740.4 | 3.84 | 4.01 | 3.02 | 1451 1483 1286 |
| 760.4 | 4.07 | 4.39 | 3.37 | 1534 1594 1396 |
| 780.4 | 4.52 | 5.47 | 3.45 | 1660 1825 1450 |
| 800.4 | -1.74 | -13.69 | 3.48 | – – 1492 |
| 820.4 | 3.70 | 2.16 | 3.61 | 1577 1207 1559 |
| 840.4 | 4.19 | 3.03 | 3.72 | 1721 1462 1622 |
| 860.4 | 4.64 | 3.44 | 3.86 | 1852 1597 1690 |
| 880.4 | 5.24 | 3.79 | 4.03 | 2016 1715 1768 |
| 900.4 | 6.33 | 4.22 | 4.28 | 2265 1850 1864 |
| 920.4 | 9.24 | 5.02 | 4.77 | 2798 2062 2010 |
| 940.4 | -0.20 | 10.45 | 0.79 | – 3040 838 |
| 960.4 | -3.13 | 3.23 | 4.86 | – 1726 2117 |
| 980.4 | 4.97 | 10.45 | 7.80 | 2185 3170 2738 |
| 1000.4 | -0.99 | -0.16 | 5.08 | – – 2255 |
| 1020.4 | 1.11 | 2.06 | 9.02 | 1074 1464 3065 |
| 1040.4 | 11.44 | 3.51 | 148.30 | 3519 1950 12670 |
| 1060.4 | 1.41 | 3.43 | -4.12 | 1258 1965 – |
| 1080.4 | 2.13 | 4.25 | -0.21 | 1576 2227 – |
| 1100.4 | 2.94 | 5.94 | 1.50 | 1888 2682 1346 |
| 1120.4 | 11.69 | 29.26 | 8.27 | 3830 6060 3223 |
| 1140.4 | 2.75 | 5.77 | 3.85 | 1890 2739 2239 |
| 1160.4 | 0.19 | -3.30 | -1.07 | 512 – – |
| 1180.4 | 1.27 | -0.12 | 0.59 | 1328 – 905 |
| 1200.4 | 1.62 | 0.80 | 1.11 | 1526 1071 1263 |
| 1220.4 | 1.81 | 1.26 | 1.39 | 1644 1368 1440 |
| 1240.4 | 1.95 | 1.54 | 1.58 | 1731 1540 1561 |
| 1260.4 | 2.05 | 1.74 | 1.72 | 1803 1662 1655 |
| 1280.4 | 2.13 | 1.88 | 1.83 | 1867 1757 1734 |
| 1300.4 | 2.19 | 2.00 | 1.92 | 1924 1837 1802 |
| 1320.4 | 2.24 | 2.08 | 1.99 | 1977 1907 1864 |
| 1340.4 | 2.29 | 2.16 | 2.05 | 2028 1969 1921 |
| 1360.4 | 2.33 | 2.22 | 2.11 | 2075 2027 1974 |
| 1380.4 | 2.36 | 2.27 | 2.15 | 2122 2081 2024 |
| 1400.4 | 2.39 | 2.32 | 2.19 | 2166 2132 2072 |
| 1420.4 | 2.42 | 2.36 | 2.22 | 2210 2181 2118 |
| 1440.4 | 2.45 | 2.39 | 2.26 | 2253 2229 2163 |
| 1460.4 | 2.47 | 2.42 | 2.28 | 2294 2274 2207 |
| 1480.4 | 2.49 | 2.45 | 2.31 | 2335 2319 2249 |

Where some of the whole tensor's principal values are negative and others positive the crystal is hyperbolic, and guides light on cones. These are the ranges over which the number of negative values stays the same, leaving out those narrower than 3 cm⁻¹:

| From (cm⁻¹) | To (cm⁻¹) | Signs |
| --- | --- | --- |
| 18 | 25 | one principal value negative |
| 57 | 62 | one principal value negative |
| 79 | 85 | one principal value negative |
| 111 | 118 | one principal value negative |
| 121 | 125 | one principal value negative |
| 139 | 143 | one principal value negative |
| 144 | 156 | one principal value negative |
| 158 | 162 | one principal value negative |
| 173 | 183 | one principal value negative |
| 183 | 188 | two negative |
| 188 | 201 | one principal value negative |
| 206 | 212 | one principal value negative |
| 243 | 256 | one principal value negative |
| 268 | 282 | one principal value negative |
| 321 | 327 | one principal value negative |
| 330 | 347 | one principal value negative |
| 355 | 370 | one principal value negative |
| 564 | 569 | one principal value negative |
| 799 | 812 | one principal value negative |
| 939 | 944 | one principal value negative |
| 945 | 969 | one principal value negative |
| 986 | 1041 | one principal value negative |
| 1041 | 1084 | one principal value negative |
| 1123 | 1148 | one principal value negative |
| 1148 | 1158 | two negative |
| 1159 | 1194 | one principal value negative |

A flat face binds a surface polariton near where ε rises through −1, and a small sphere resonates where it rises through −2. Taking each axis as if it were isotropic, and leaving out crossings that lie within 1 cm⁻¹ of a mode with strength along that axis:

| Axis | ε = −1 (cm⁻¹) | ε = −2 (cm⁻¹) |
| --- | --- | --- |
| x | 23, 57, 128, 145, 181, 185, 244, 272, 325, 334, 357, 801, 940, 966, 1000, 1045, 1129, 1155 | 22, 55, 57, 117, 124, 127, 145, 181, 184, 271, 324, 333, 356, 800, 940, 963, 996, 1044, 1127, 1153 |
| y | 23, 50, 59, 64, 81, 98, 136, 142, 152, 157, 186, 324, 334, 356, 567, 806, 950, 998, 1132, 1171 | 22, 50, 59, 64, 81, 98, 136, 142, 151, 157, 323, 333, 356, 567, 805, 949, 995, 1131, 1165 |
| z | 54, 58, 84, 120, 129, 159, 187, 251, 276, 323, 362, 940, 989, 1074, 1127, 1161 | 54, 57, 84, 120, 128, 158, 186, 250, 274, 322, 360, 940, 988, 1068, 1126, 1157 |

With a break of under 0.5 cm⁻¹ taken as none, the widest band in which ε is under −1 is 945.1–965.7 cm⁻¹ along x, 1148.1–1170.9 cm⁻¹ along y and 1041.3–1073.9 cm⁻¹ along z. Such a band can end within 1 cm⁻¹ of a mode, and so at a crossing that the table leaves out.

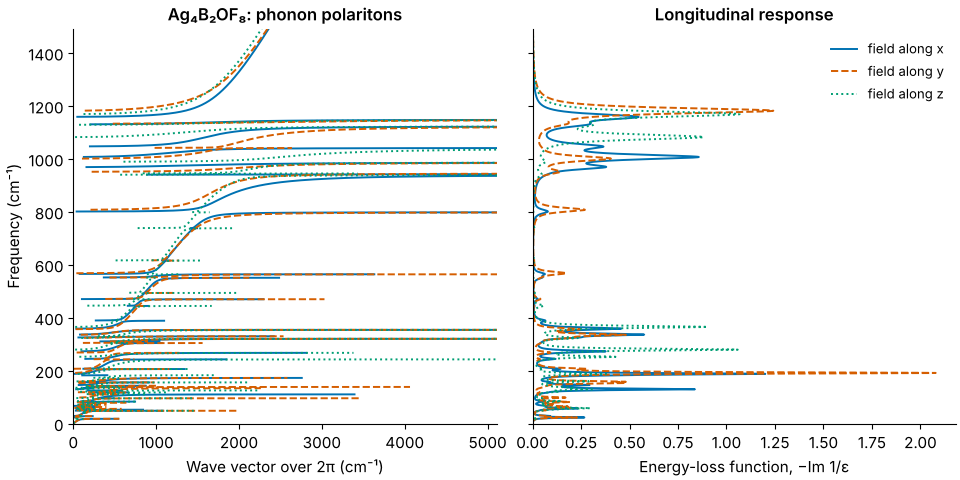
Left: the dispersion of light in polymorph S38 of Ag4B2OF8, without damping, for a field along each Cartesian axis. No wave travels where a curve is missing. Right: the energy-loss function with the assumed widths, which peaks at the longitudinal frequencies.

The widest ranges over which it is hyperbolic without a break, on a grid with steps of 0.25 cm⁻¹, are 1123–1194, 986–1041 and 1041–1084 cm⁻¹.
